# The statistical mechanics of Ti2Si3Se9O

The nominal charges in Ti2Si3Se9O are Ti +4, Si +4, Se -2 and O -2. This works out the orderings within each of its polymorphs, which polymorph is lowest at each temperature, and whether it would split into other compounds. These energies come from a learned interatomic potential, not from DFT, and are for static structures at zero pressure. Heights are in meV per atom above the lowest state that the search found. A structure is given by its space group, its conventional cell in Å and degrees, and one atom of each site, with its Wyckoff position and fractional coordinates. Wave vectors and meshes refer to the primitive cell that was calculated, which isn't always the one printed. An atom's neighbours are those within 1.2 times the distance of its nearest, with each distance scaled by the two atoms' covalent radii, and any within the sum of those radii.

## Exchanges

The energy in eV to exchange two atoms and relax, from the cheapest to the dearest exchange tried:
In S2, in a cell of 45 atoms: O with Se, 0.39 to 2.47; Si with Ti, 0.40 to 1.65.
In S3, in a cell of 60 atoms: O with Se, 0.10 to 2.41; Si with Ti, 0.52 to 1.67.
In S4, in a cell of 45 atoms: O with Se, 0.30 to 2.62; Si with Ti, 0.23 to 1.70.
In S5, in a cell of 60 atoms: O with Se, 0.34 to 2.63; Si with Ti, 0.20 to 1.68.
In S7, in a cell of 60 atoms: O with Se, 0.68 to 1.42; Si with Ti, 1.48 to 2.09.
In S9, in a cell of 45 atoms: O with Se, 0.36 to 1.28; Si with Ti, 1.32 to 1.97.

## Framework F1

Framework F1 was taken from state S3. In its cell of 60 atoms, O and Se share sites, which gives 91390 arrangements. With the shared sites taken as alike it has space group Cm, and 2 symmetry operations map the cell on itself. 1518 distinct ones were relaxed. A lattice cluster expansion proposed most of them, by importance sampling, but every energy is the potential's own. In 558 the atoms left the framework as they relaxed.

At 300 K, kT = 0.02585 eV. For F1, the 10 largest terms g exp(−ΔE/kT), with ΔE in eV for the cell of 60 atoms above its lowest ordering, and g the number of arrangements that an ordering stands for:
1 × exp(−0.0000/0.02585) = 1
1 × exp(−0.2437/0.02585) = 8.048e-05
1 × exp(−0.2458/0.02585) = 7.42e-05
1 × exp(−0.2474/0.02585) = 6.986e-05
1 × exp(−0.2474/0.02585) = 6.969e-05
1 × exp(−0.2576/0.02585) = 4.708e-05
1 × exp(−0.2578/0.02585) = 4.665e-05
1 × exp(−0.2585/0.02585) = 4.536e-05
1 × exp(−0.2587/0.02585) = 4.515e-05
1 × exp(−0.3434/0.02585) = 1.704e-06
The other 1508 orderings add 1.07e-06.
Z = 1, so F = −kT ln Z = 0.0000 eV for the cell, or 0.00 meV/atom. The mean ΔE is 0.0001 eV, so S = ln Z + ⟨ΔE⟩/kT = 0.000 + 0.005 = 0.005 k for the cell, against ln 91390 = 11.423 k for a random arrangement.

At 900 K, kT = 0.07756 eV. For F1, the 10 largest terms g exp(−ΔE/kT), with ΔE in eV for the cell of 60 atoms above its lowest ordering, and g the number of arrangements that an ordering stands for:
1 × exp(−0.0000/0.07756) = 1
1 × exp(−0.2437/0.07756) = 0.04317
1 × exp(−0.2458/0.07756) = 0.04202
1 × exp(−0.2474/0.07756) = 0.04118
1 × exp(−0.2474/0.07756) = 0.04115
1 × exp(−0.2576/0.07756) = 0.03611
1 × exp(−0.2578/0.07756) = 0.036
1 × exp(−0.2585/0.07756) = 0.03566
1 × exp(−0.2587/0.07756) = 0.03561
1 × exp(−0.3434/0.07756) = 0.01194
The other 1508 orderings add 0.06091.
Z = 1.384, so F = −kT ln Z = -0.0252 eV for the cell, or -0.42 meV/atom. The mean ΔE is 0.0800 eV, so S = ln Z + ⟨ΔE⟩/kT = 0.325 + 1.031 = 1.356 k for the cell, against ln 91390 = 11.423 k for a random arrangement.

For F1 against temperature: the mean energy and the free energy of the arrangements (meV/atom above the lowest state, without vibrations), their entropy and heat capacity (k per atom), the lowest ordering's share, and the Warren–Cowley parameters of nearest shared sites (O-Se), which are negative where unlike neighbours are commoner than by chance. Where the atoms' sizes differ much, that shell can miss the longer bonds, and since the parameters are normalised by the overall composition they can then pass their usual bounds. An ordering's symmetry copies count as arrangements here. A random arrangement's entropy is 0.190 k per atom.
100 K: E +0.1, F +0.1, S 0.000, C 0.000, lowest 100%, α 0.22
200 K: E +0.1, F +0.1, S 0.000, C 0.000, lowest 100%, α 0.22
300 K: E +0.1, F +0.1, S 0.000, C 0.001, lowest 100%, α 0.22
450 K: E +0.1, F +0.1, S 0.002, C 0.009, lowest 99%, α 0.22
600 K: E +0.3, F 0.0, S 0.006, C 0.026, lowest 94%, α 0.21
750 K: E +0.8, F -0.1, S 0.014, C 0.042, lowest 84%, α 0.21
900 K: E +1.4, F -0.4, S 0.023, C 0.052, lowest 72%, α 0.21
1050 K: E +2.1, F -0.7, S 0.031, C 0.055, lowest 60%, α 0.21; 1.9% has left the framework
1200 K: E +2.8, F -1.2, S 0.038, C 0.054, lowest 49%, α 0.21; 3.2% has left the framework
1500 K: E +4.1, F -2.3, S 0.050, C 0.050, lowest 33%, α 0.21; 6.5% has left the framework; 1.7% rests on samples worth 6 independent ones
1800 K: E +5.4, F -3.7, S 0.059, C 0.047, lowest 23%, α 0.21; 10% has left the framework; 3.7% rests on samples worth 9 independent ones

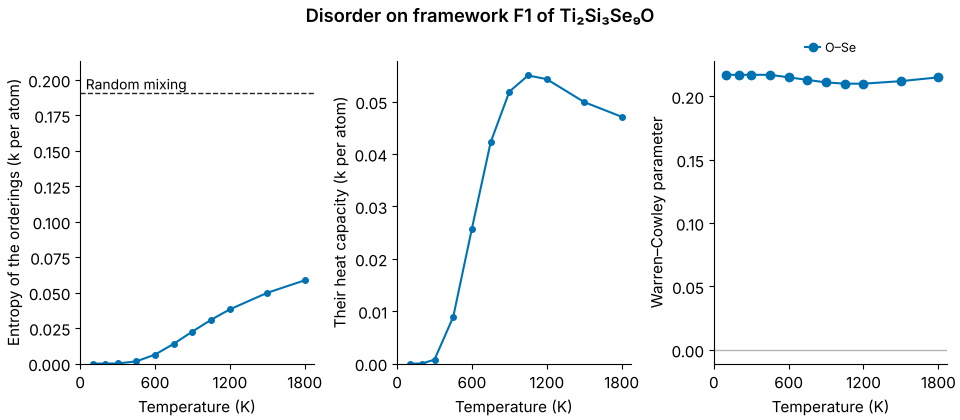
The orderings of framework F1 in equilibrium, without vibrations. Their entropy is 0.000 k per atom at 300 K and 0.023 at 900 K, against 0.190 for random mixing. A negative Warren–Cowley parameter means that unlike neighbours are commoner than by chance.

The lowest ordering of F1:
Cm; a 56.311, b 3.521, c 14.067, α 90.0, β 93.6, γ 90.0
Ti 2a 0.446 0.500 0.064
Ti 2a 0.488 0.500 0.455
Ti 2a 0.147 0.500 0.394
Ti 2a 0.191 0.000 0.292
Ti 2a 0.446 0.000 0.564
Ti 2a 0.488 0.000 0.955
Ti 2a 0.147 0.000 0.894
Ti 2a 0.191 0.500 0.792
Si 2a 0.237 0.500 0.196
Si 2a 0.295 0.500 0.118
Si 2a 0.336 0.500 0.989
Si 2a 0.380 0.500 0.132
Si 2a 0.034 0.500 0.353
Si 2a 0.088 0.500 0.212
Si 2a 0.237 0.000 0.696
Si 2a 0.295 0.000 0.618
Si 2a 0.336 0.000 0.488
Si 2a 0.380 0.000 0.632
Si 2a 0.034 0.000 0.853
Si 2a 0.088 0.000 0.712
Se 2a 0.244 0.000 0.301
Se 2a 0.256 0.500 0.061
Se 2a 0.305 0.000 0.215
Se 2a 0.343 0.500 0.392
Se 2a 0.384 0.000 0.235
Se 2a 0.402 0.500 0.005
Se 2a 0.444 0.000 0.182
Se 2a 0.447 0.500 0.419
Se 2a 0.493 0.500 0.079
Se 2a 0.494 0.000 0.319
Se 2a 0.043 0.000 0.455
Se 2a 0.047 0.500 0.206
Se 2a 0.103 0.500 0.363
Se 2a 0.097 0.000 0.116
Se 2a 0.146 0.500 0.013
Se 2a 0.150 0.000 0.254
Se 2a 0.195 0.500 0.416
Se 2a 0.198 0.500 0.154
Se 2a 0.244 0.500 0.801
Se 2a 0.256 0.000 0.561
Se 2a 0.305 0.500 0.714
Se 2a 0.343 0.000 0.892
Se 2a 0.384 0.500 0.735
Se 2a 0.402 0.000 0.505
Se 2a 0.444 0.500 0.682
Se 2a 0.447 0.000 0.919
Se 2a 0.493 0.000 0.579
Se 2a 0.494 0.500 0.819
Se 2a 0.043 0.500 0.955
Se 2a 0.047 0.000 0.706
Se 2a 0.103 0.000 0.863
Se 2a 0.097 0.500 0.617
Se 2a 0.146 0.000 0.514
Se 2a 0.150 0.500 0.753
Se 2a 0.195 0.000 0.916
Se 2a 0.198 0.000 0.654
O 2a 0.308 0.500 0.020
O 2a 0.352 0.500 0.087
O 2a 0.308 0.000 0.519
O 2a 0.352 0.000 0.587
Ti has 5 or 6 Se at 2.35–2.71 Å; Si has 4 Se/O at 1.61–2.32 Å.
Volume 23.20 Å³/atom. Energy +0.1 meV/atom.

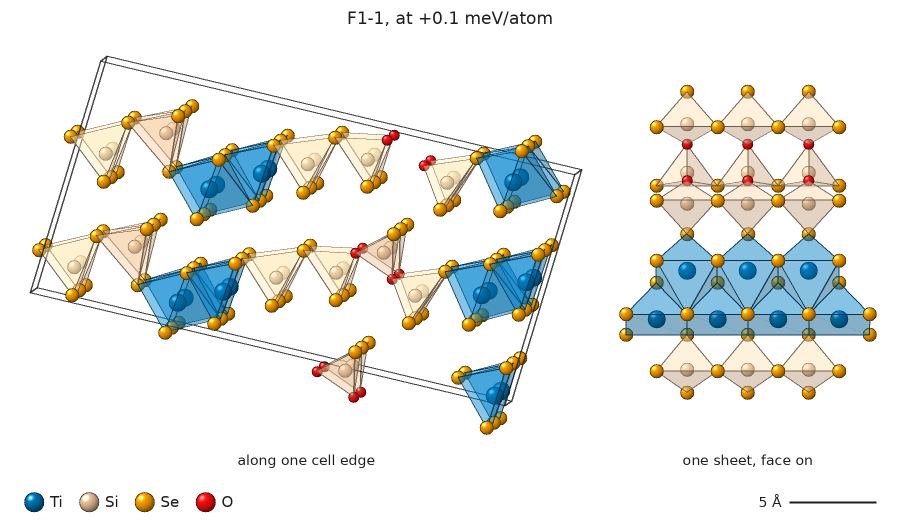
F1-1, at +0.1 meV/atom, seen along one cell edge (left) and as one sheet, face on (right), with its smallest cell outlined. Polyhedra are drawn round Ti and Si where four to nine neighbours enclose it.

The special quasirandom structure of F1, relaxed:
P1; a 3.462, b 14.489, c 28.482, α 87.7, β 86.9, γ 89.9
Ti 0.946 0.060 0.102
Ti 0.990 0.444 0.012
Ti 0.665 0.406 0.709
Ti 0.184 0.307 0.632
Ti 0.443 0.555 0.086
Ti 0.486 0.960 0.016
Ti 0.142 0.889 0.704
Ti 0.685 0.778 0.618
Si 0.727 0.201 0.544
Si 0.787 0.106 0.432
Si 0.840 0.972 0.325
Si 0.887 0.143 0.226
Si 0.566 0.343 0.933
Si 0.598 0.228 0.817
Si 0.276 0.686 0.540
Si 0.300 0.613 0.418
Si 0.348 0.477 0.311
Si 0.388 0.645 0.209
Si 0.031 0.862 0.925
Si 0.087 0.720 0.821
Se 0.234 0.301 0.527
Se 0.747 0.064 0.511
Se 0.296 0.200 0.410
Se 0.802 0.961 0.406
Se 0.848 0.123 0.306
Se 0.859 0.390 0.287
Se 0.393 0.244 0.211
Se 0.907 0.010 0.189
Se 0.445 0.177 0.104
Se 0.989 0.081 0.008
Se 0.488 0.310 0.012
Se 0.527 0.209 0.898
Se 0.622 0.378 0.797
Se 0.111 0.142 0.790
Se 0.642 0.005 0.707
Se 0.692 0.427 0.616
Se 0.691 0.172 0.623
Se 0.243 0.563 0.496
Se 0.808 0.709 0.399
Se 0.320 0.469 0.392
Se 0.351 0.628 0.290
Se 0.352 0.885 0.299
Se 0.893 0.746 0.195
Se 0.411 0.511 0.172
Se 0.956 0.674 0.087
Se 0.449 0.921 0.098
Se 0.498 0.559 0.989
Se 0.993 0.829 0.003
Se 0.538 0.962 0.907
Se 0.047 0.718 0.902
Se 0.102 0.866 0.793
Se 0.596 0.625 0.803
Se 0.146 0.526 0.714
Se 0.647 0.753 0.701
Se 0.187 0.900 0.608
Se 0.182 0.643 0.615
O 0.965 0.467 0.073
O 0.021 0.388 0.931
O 0.153 0.321 0.694
O 0.712 0.737 0.539
Ti has 5 or 6 Se/O at 1.77–2.75 Å (uncounted ones from 2.36); Si has 3 or 4 Se/O at 1.68–2.31 Å (uncounted ones from 2.09).
Volume 23.76 Å³/atom. Energy +122.5 meV/atom.

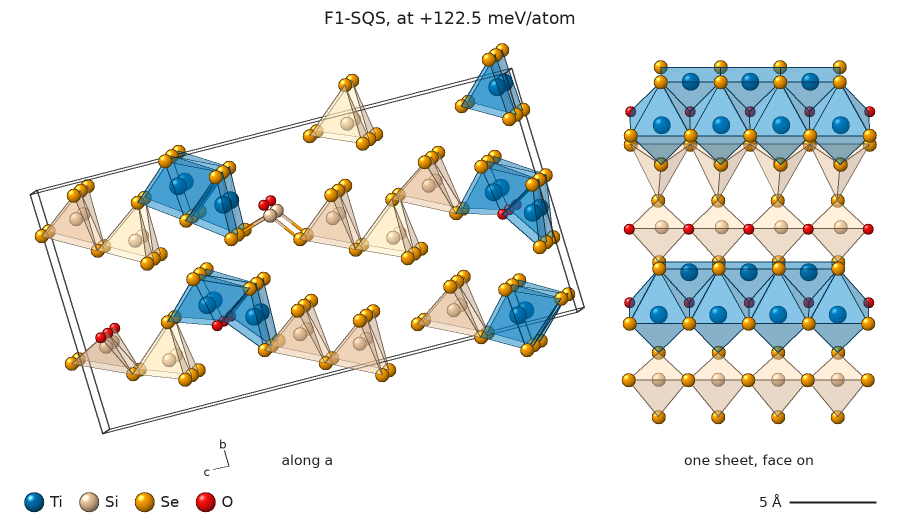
F1-SQS, at +122.5 meV/atom, seen along a (left) and as one sheet, face on (right), with its conventional cell outlined. Polyhedra are drawn round Ti and Si where four to nine neighbours enclose it.

## Framework F2

Framework F2 was taken from state S5. In its cell of 60 atoms, Si and Ti share sites, which gives 125970 arrangements. With the shared sites taken as alike it has space group Pm, and 2 symmetry operations map the cell on itself. 798 distinct ones were relaxed. A lattice cluster expansion proposed most of them, by importance sampling, but every energy is the potential's own. In 581 the atoms left the framework as they relaxed.

At 300 K, kT = 0.02585 eV. For F2, the 10 largest terms g exp(−ΔE/kT), with ΔE in eV for the cell of 60 atoms above its lowest ordering, and g the number of arrangements that an ordering stands for:
1 × exp(−0.0000/0.02585) = 1
1 × exp(−0.0617/0.02585) = 0.09179
1 × exp(−0.0895/0.02585) = 0.03134
1 × exp(−0.1121/0.02585) = 0.0131
1 × exp(−0.1508/0.02585) = 0.002924
2.219 × exp(−0.2117/0.02585) = 0.0006153
1 × exp(−0.1931/0.02585) = 0.0005707
0.8269 × exp(−0.2202/0.02585) = 0.0001653
1 × exp(−0.2305/0.02585) = 0.0001341
1 × exp(−0.2632/0.02585) = 3.785e-05
The other 788 orderings add 0.000153.
Z = 1.141, so F = −kT ln Z = -0.0034 eV for the cell, or -0.06 meV/atom. The mean ΔE is 0.0094 eV, so S = ln Z + ⟨ΔE⟩/kT = 0.132 + 0.364 = 0.496 k for the cell, against ln 125970 = 11.744 k for a random arrangement.

At 900 K, kT = 0.07756 eV. For F2, the 10 largest terms g exp(−ΔE/kT), with ΔE in eV for the cell of 60 atoms above its lowest ordering, and g the number of arrangements that an ordering stands for:
1 × exp(−0.0000/0.07756) = 1
1 × exp(−0.0617/0.07756) = 0.4511
1 × exp(−0.0895/0.07756) = 0.3153
1 × exp(−0.1121/0.07756) = 0.2357
2.219 × exp(−0.2117/0.07756) = 0.1447
1 × exp(−0.1508/0.07756) = 0.143
1 × exp(−0.1931/0.07756) = 0.08295
1 × exp(−0.2305/0.07756) = 0.05119
0.8269 × exp(−0.2202/0.07756) = 0.04835
1 × exp(−0.2632/0.07756) = 0.03358
The other 788 orderings add 0.4249.
Z = 2.931, so F = −kT ln Z = -0.0834 eV for the cell, or -1.39 meV/atom. The mean ΔE is 0.1148 eV, so S = ln Z + ⟨ΔE⟩/kT = 1.075 + 1.480 = 2.555 k for the cell, against ln 125970 = 11.744 k for a random arrangement.

For F2 against temperature: the mean energy and the free energy of the arrangements (meV/atom above the lowest state, without vibrations), their entropy and heat capacity (k per atom), the lowest ordering's share, and the Warren–Cowley parameters of nearest shared sites (Si-Ti), which are negative where unlike neighbours are commoner than by chance. Where the atoms' sizes differ much, that shell can miss the longer bonds, and since the parameters are normalised by the overall composition they can then pass their usual bounds. An ordering's symmetry copies count as arrangements here. A random arrangement's entropy is 0.196 k per atom.
100 K: E +4.2, F +4.2, S 0.000, C 0.001, lowest 100%, α 0.76
200 K: E +4.2, F +4.2, S 0.003, C 0.009, lowest 97%, α 0.75
300 K: E +4.3, F +4.1, S 0.008, C 0.018, lowest 88%, α 0.75
450 K: E +4.6, F +3.9, S 0.017, C 0.027, lowest 71%, α 0.73; 2.5% has left the framework
600 K: E +5.0, F +3.7, S 0.026, C 0.035, lowest 56%, α 0.72; 7.4% has left the framework; 2.8% rests on samples worth 2 independent ones
750 K: E +5.5, F +3.3, S 0.034, C 0.042, lowest 44%, α 0.72; 14% has left the framework; 5.1% rests on samples worth 2 independent ones
900 K: E +6.1, F +2.8, S 0.043, C 0.047, lowest 34%, α 0.72; 21% has left the framework; 7.5% rests on samples worth 2 independent ones
1050 K: E +6.7, F +2.2, S 0.050, C 0.052, lowest 27%, α 0.72; 27% has left the framework; 10% rests on samples worth 3 independent ones
1200 K: E +7.4, F +1.5, S 0.057, C 0.055, lowest 21%, α 0.72; 33% has left the framework; 12% rests on samples worth 4 independent ones
1500 K: E +8.9, F -0.2, S 0.070, C 0.057, lowest 13%, α 0.72; 40% has left the framework; 18% rests on samples worth 6 independent ones
1800 K: E +10.3, F -2.1, S 0.080, C 0.056, lowest 8.8%, α 0.72; 42% has left the framework; 24% rests on samples worth 10 independent ones

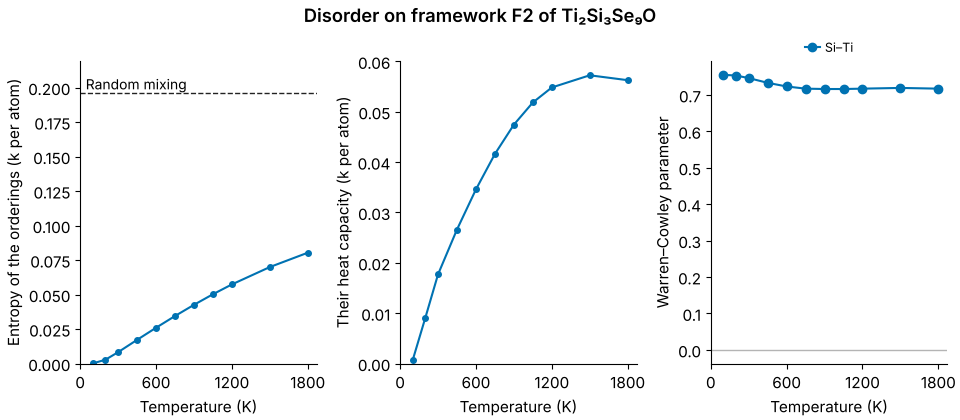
The orderings of framework F2 in equilibrium, without vibrations. Their entropy is 0.008 k per atom at 300 K and 0.043 at 900 K, against 0.196 for random mixing. A negative Warren–Cowley parameter means that unlike neighbours are commoner than by chance; up to 42% of the weight is on orderings that left the framework.

The lowest ordering of F2:
P1; a 3.523, b 14.156, c 28.113, α 86.2, β 86.5, γ 89.9
Ti 0.954 0.048 0.103
Ti 0.005 0.456 0.020
Ti 0.638 0.404 0.704
Ti 0.182 0.300 0.615
Ti 0.462 0.566 0.105
Ti 0.498 0.944 0.016
Ti 0.137 0.906 0.706
Ti 0.679 0.801 0.620
Si 0.728 0.203 0.524
Si 0.799 0.117 0.407
Si 0.841 0.981 0.328
Si 0.887 0.114 0.234
Si 0.545 0.356 0.930
Si 0.584 0.220 0.822
Si 0.225 0.706 0.530
Si 0.298 0.609 0.415
Si 0.351 0.461 0.316
Si 0.390 0.623 0.240
Si 0.041 0.851 0.924
Si 0.082 0.736 0.834
Se 0.234 0.307 0.509
Se 0.753 0.067 0.486
Se 0.310 0.211 0.384
Se 0.862 0.373 0.293
Se 0.391 0.216 0.224
Se 0.912 0.987 0.190
Se 0.453 0.165 0.106
Se 0.965 0.421 0.103
Se 0.001 0.067 0.008
Se 0.510 0.321 0.010
Se 0.053 0.458 0.912
Se 0.550 0.211 0.904
Se 0.595 0.372 0.794
Se 0.094 0.127 0.802
Se 0.637 0.025 0.706
Se 0.142 0.264 0.698
Se 0.684 0.424 0.608
Se 0.689 0.163 0.602
Se 0.732 0.810 0.514
Se 0.252 0.569 0.496
Se 0.810 0.701 0.389
Se 0.312 0.457 0.397
Se 0.347 0.883 0.317
Se 0.892 0.726 0.234
Se 0.420 0.504 0.191
Se 0.960 0.683 0.109
Se 0.458 0.904 0.099
Se 0.508 0.579 0.010
Se 0.006 0.807 0.002
Se 0.547 0.955 0.910
Se 0.097 0.879 0.795
Se 0.589 0.637 0.822
Se 0.136 0.522 0.708
Se 0.639 0.765 0.703
Se 0.183 0.924 0.611
Se 0.185 0.665 0.608
O 0.814 0.018 0.381
O 0.859 0.073 0.291
O 0.361 0.570 0.294
O 0.057 0.763 0.891
Ti has 5 or 6 Se at 2.34–2.72 Å; Si has 4 Se/O at 1.61–2.32 Å.
Volume 23.28 Å³/atom. Energy +4.2 meV/atom.

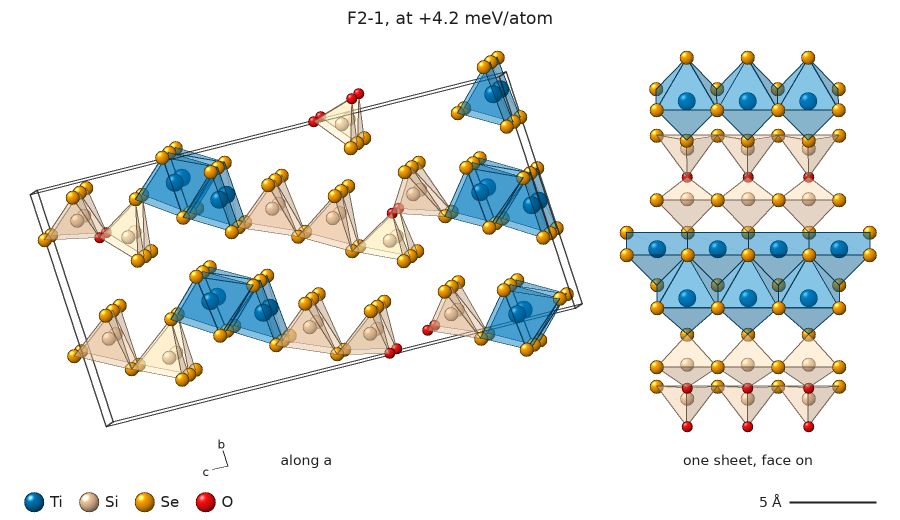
F2-1, at +4.2 meV/atom, seen along a (left) and as one sheet, face on (right), with its conventional cell outlined. Polyhedra are drawn round Ti and Si.

The special quasirandom structure of F2, relaxed:
P1; a 3.541, b 13.994, c 29.246, α 83.9, β 88.9, γ 82.8
Ti 0.266 0.875 0.756
Ti 0.203 0.960 0.881
Ti 0.395 0.540 0.994
Ti 0.077 0.281 0.496
Ti 0.948 0.539 0.677
Ti 0.010 0.380 0.778
Ti 0.593 0.141 0.080
Ti 0.608 0.093 0.295
Si 0.431 0.776 0.484
Si 0.288 0.887 0.586
Si 0.204 0.022 0.660
Si 0.822 0.656 0.071
Si 0.729 0.780 0.176
Si 0.809 0.587 0.272
Si 0.634 0.679 0.379
Si 0.529 0.394 0.575
Si 0.457 0.456 0.874
Si 0.639 0.063 0.964
Si 0.527 0.261 0.170
Si 0.058 0.199 0.377
Se 0.973 0.679 0.509
Se 0.307 0.926 0.509
Se 0.827 0.797 0.615
Se 0.392 0.645 0.699
Se 0.815 0.767 0.783
Se 0.190 0.013 0.798
Se 0.761 0.840 0.891
Se 0.384 0.589 0.910
Se 0.190 0.956 0.979
Se 0.822 0.686 0.995
Se 0.371 0.551 0.090
Se 0.736 0.802 0.097
Se 0.821 0.619 0.194
Se 0.183 0.864 0.202
Se 0.165 0.973 0.305
Se 0.686 0.730 0.302
Se 0.181 0.580 0.401
Se 0.485 0.824 0.408
Se 0.651 0.161 0.506
Se 0.525 0.426 0.498
Se 0.078 0.289 0.592
Se 0.463 0.530 0.611
Se 0.654 0.120 0.671
Se 0.569 0.259 0.782
Se 0.441 0.513 0.799
Se 0.009 0.347 0.884
Se 0.631 0.104 0.888
Se 0.952 0.420 0.005
Se 0.571 0.200 0.999
Se 0.147 0.027 0.094
Se 0.604 0.113 0.210
Se 0.976 0.359 0.183
Se 0.360 0.484 0.289
Se 0.035 0.237 0.300
Se 0.607 0.091 0.391
Se 0.047 0.333 0.412
O 0.228 0.991 0.607
O 0.247 0.927 0.696
O 0.994 0.434 0.717
O 0.542 0.239 0.116
Ti has 4 to 6 Se/O at 1.76–2.86 Å; Si has 4 Se/O at 1.61–2.33 Å.
Volume 23.82 Å³/atom. Energy +67.1 meV/atom.

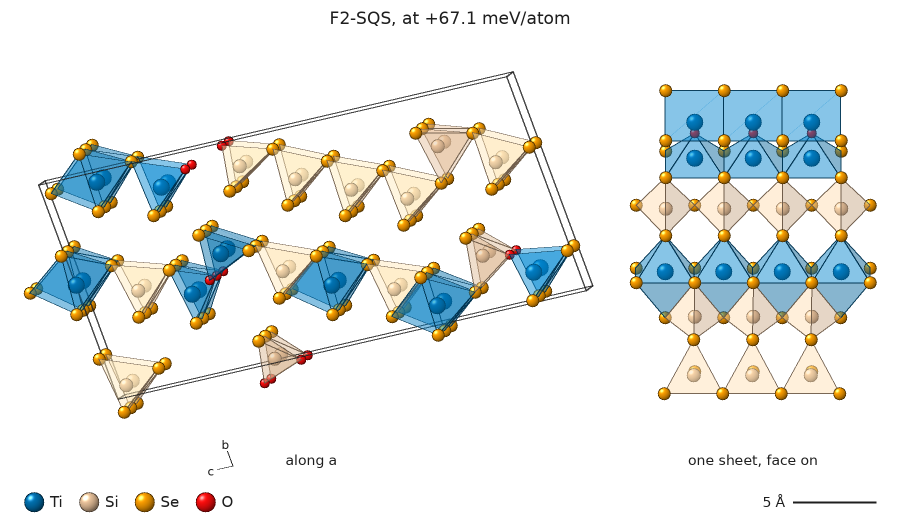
F2-SQS, at +67.1 meV/atom, seen along a (left) and as one sheet, face on (right), with its conventional cell outlined. Polyhedra are drawn round Ti and Si.

## Framework F3

Framework F3 was taken from state S9. In its cell of 45 atoms, O and Se share sites, which gives 4060 arrangements. With the shared sites taken as alike it has space group Cm, and 6 symmetry operations map the cell on itself. Symmetry leaves 790 distinct ones, and all were relaxed. In 8 the atoms left the framework as they relaxed.

At 300 K, kT = 0.02585 eV. For F3, the 10 largest terms g exp(−ΔE/kT), with ΔE in eV for the cell of 45 atoms above its lowest ordering, and g the number of arrangements that an ordering stands for:
1 × exp(−0.0000/0.02585) = 1
6 × exp(−0.3592/0.02585) = 5.537e-06
3 × exp(−0.7171/0.02585) = 2.692e-12
3 × exp(−0.7307/0.02585) = 1.594e-12
3 × exp(−0.9144/0.02585) = 1.308e-15
6 × exp(−0.9650/0.02585) = 3.685e-16
6 × exp(−0.9752/0.02585) = 2.487e-16
6 × exp(−1.0215/0.02585) = 4.14e-17
6 × exp(−1.1220/0.02585) = 8.504e-19
6 × exp(−1.1254/0.02585) = 7.45e-19
The other 780 orderings add 0.
Z = 1, so F = −kT ln Z = 0.0000 eV for the cell, or 0.00 meV/atom. The mean ΔE is 0.0000 eV, so S = ln Z + ⟨ΔE⟩/kT = 0.000 + 0.000 = 0.000 k for the cell, against ln 4060 = 8.309 k for a random arrangement.

The lowest ordering of F3:
Cm; a 13.893, b 3.519, c 14.462, α 90.0, β 94.6, γ 90.0
Ti 2a 0.181 0.000 0.885
Ti 2a 0.280 0.500 0.713
Si 2a 0.099 0.500 0.066
Si 2a 0.093 0.500 0.477
Si 2a 0.484 0.000 0.243
Se 2a 0.384 0.500 0.263
Se 2a 0.401 0.000 0.710
Se 2a 0.497 0.500 0.512
Se 2a 0.307 0.500 0.898
Se 2a 0.043 0.500 0.917
Se 2a 0.204 0.000 0.091
Se 2a 0.137 0.000 0.725
Se 2a 0.129 0.500 0.324
Se 2a 0.246 0.500 0.541
O 2a 0.013 0.500 0.135
Ti has 5 or 6 Se at 2.35–2.68 Å; Si has 4 Se/O at 1.61–2.30 Å.
Volume 23.49 Å³/atom. Energy +6.5 meV/atom.

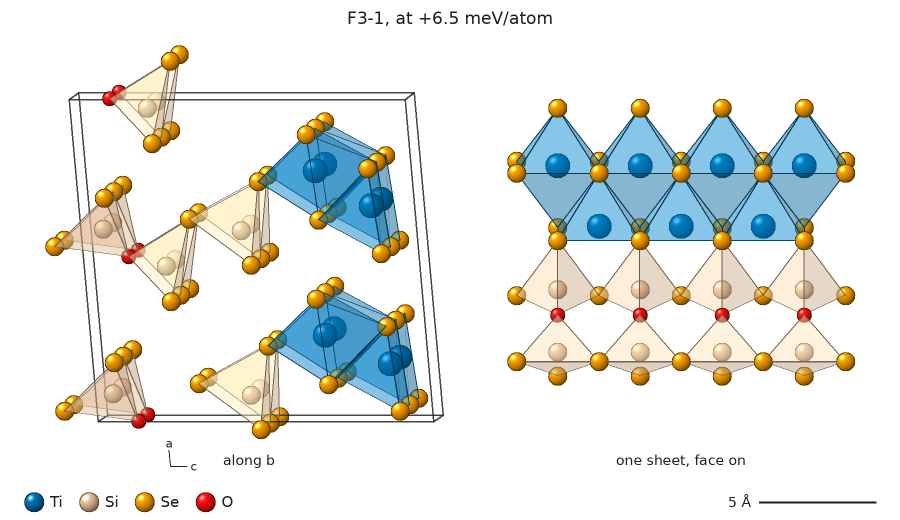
F3-1, at +6.5 meV/atom, seen along b (left) and as one sheet, face on (right), with its conventional cell outlined. Polyhedra are drawn round Ti and Si.

The special quasirandom structure of F3, relaxed:
P1; a 8.802, b 8.808, c 14.426, α 84.2, β 83.7, γ 73.1
Ti 0.200 0.202 0.122
Ti 0.105 0.479 0.295
Ti 0.866 0.538 0.116
Ti 0.788 0.761 0.313
Ti 0.535 0.871 0.119
Ti 0.460 0.123 0.300
Si 0.944 0.273 0.943
Si 0.931 0.261 0.523
Si 0.478 0.475 0.728
Si 0.613 0.613 0.939
Si 0.608 0.611 0.503
Si 0.141 0.802 0.720
Si 0.284 0.949 0.936
Si 0.256 0.923 0.530
Si 0.802 0.124 0.744
Se 0.214 0.536 0.702
Se 0.396 0.414 0.297
Se 0.345 0.674 0.475
Se 0.798 0.125 0.903
Se 0.157 0.495 0.106
Se 0.902 0.233 0.099
Se 0.214 0.219 0.900
Se 0.152 0.161 0.283
Se 0.964 0.267 0.679
Se 0.075 0.426 0.470
Se 0.872 0.864 0.709
Se 0.004 0.006 0.479
Se 0.473 0.470 0.887
Se 0.827 0.825 0.113
Se 0.565 0.570 0.094
Se 0.885 0.544 0.905
Se 0.809 0.470 0.276
Se 0.621 0.640 0.659
Se 0.545 0.208 0.706
Se 0.745 0.054 0.304
Se 0.674 0.344 0.483
Se 0.147 0.809 0.878
Se 0.493 0.161 0.109
Se 0.234 0.903 0.092
Se 0.555 0.883 0.901
Se 0.477 0.824 0.280
Se 0.415 0.075 0.480
O 0.006 0.691 0.305
O 0.714 0.707 0.436
O 0.235 0.901 0.646
Ti has 5 or 6 Se/O at 1.83–2.73 Å; Si has 4 Se/O at 1.62–2.32 Å.
Volume 23.57 Å³/atom. Energy +63.2 meV/atom.

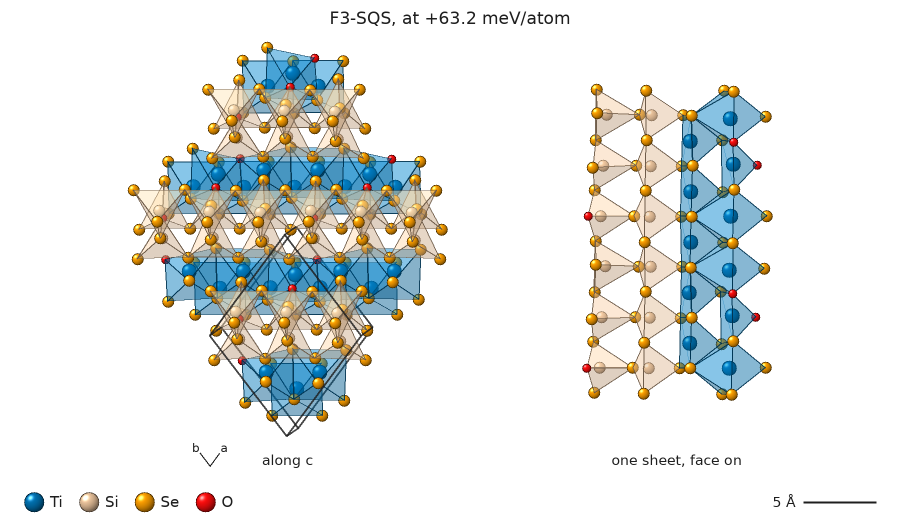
F3-SQS, at +63.2 meV/atom, seen along c (left) and as one sheet, face on (right), with its conventional cell outlined. Polyhedra are drawn round Ti and Si.

## Competing phases

124 phases of these elements were relaxed in the same potential. They are known or predicted structures, some with an element swapped. The lowest mixture of them with the composition Ti2Si3Se9O, by shares of the atoms, with formation energies in eV per atom:
0.1000 of SiO2 (P3121), -3.1488
0.4000 of TiSe2 (P-3m1), -1.2148
0.5000 of SiSe2 (P21/c), -0.5274
The mixture's formation energy is -1.0645 and that of the lowest state of Ti2Si3Se9O is -0.9832 eV per atom, so the crystal lies 81.3 meV/atom above the mixture at 0 K, without zero-point energy. At 0 K in this potential, Ti2Si3Se9O is unstable against decomposition into SiO2, TiSe2 and SiSe2. A competing phase that the list lacks would raise that height.

Other phases, with the space group that each started in, its formation energy in eV per atom and its height in meV per atom above that mixture's plane, which isn't unique, as the mixture has fewer phases than elements:
TiSe3 (P21/m) -0.931, 0
SiO2 (C2/c) -3.147, +2
SiO2 (I-42d) -3.139, +10
SiSe2 (I4/mcm) -0.516, +12
SiSe2 (Ibam) -0.516, +12
TiSe5 (Cmcm) -0.626, +21
Ti13Se24 (P-1) -1.245, +31
Ti2Se9 (P-1) -0.661, +37
TiSe2 (C2/m) -1.171, +44
Ti7Se12 (P-1) -1.265, +69
Se (P3221) 0.000, +78
Se (P3121) 0.000, +78
Ti3Se5 (P-1) -1.276, +80
TiSe2 (C2/m) -1.129, +86
Ti5Se8 (C2/m) -1.299, +91
Se (P21/c) 0.020, +98
Ti2Se3 (P-31c) -1.308, +134
Ti2Se3 (R-3) -1.308, +134
Ti2Se3 (Cc) -1.306, +136
Ti2Se3 (P21/m) -1.305, +137
Ti3Se4 (P63/m) -1.316, +224
Ti3Se4 (C2/m) -1.311, +228
TiSi2O6 (C2/c) -3.143, +235
TiSi2O6 (Pbca) -3.139, +239
TiSi2O6 (Pbca) -3.092, +286
TiSe (P-6m2) -1.281, +502
TiSe (Pnma) -1.262, +521
TiSe (P63/mmc) -1.227, +556
TiO2 (Pbcn) -3.226, +610
TiO2 (Pbca) -3.225, +611
TiO2 (I41/amd) -3.224, +612
TiO2 (C2/m) -3.219, +618
Ti9O17 (P-1) -3.200, +630
Ti8O15 (P-1) -3.197, +632
Ti7O13 (P-1) -3.194, +634
Ti6O11 (P-1) -3.187, +639
Ti5O9 (P-1) -3.178, +646
Ti6O11 (C2/m) -3.170, +656
Ti4O7 (P-1) -3.162, +658
Ti3O5 (C2/m) -3.138, +676
Ti3O5 (C2/c) -3.135, +680
Ti3O5 (C2/m) -3.123, +691
Ti2O3 (Pnma) -3.106, +695
Ti3O5 (Cmcm) -3.114, +701
Ti13O22 (Cmce) -3.114, +702
Ti11O18 (P1) -3.108, +704
Ti5O8 (P1) -3.105, +704
Ti19O30 (P1) -3.100, +708
Ti2O3 (R-3c) -3.094, +708
Ti2O3 (Immm) -3.080, +722
Ti8O13 (R-3) -3.089, +722
Ti4O7 (P-1) -3.086, +735
TiSiSe (P4/nmm) -0.913, +751
Ti2O3 (P21/m) -3.035, +767
Ti5Se4 (I4/m) -1.145, +828
Ti3O4 (I4/mmm) -2.955, +832
Ti10O13 (C2/m) -2.934, +849
Ti4O5 (I4/m) -2.890, +888
Ti6O7 (C2/m) -2.832, +937
TiO (P-62m) -2.731, +1018
TiO (C2/m) -2.688, +1061
TiO (P-6m2) -2.659, +1090
SiSe2O6 (P21/c) -1.553, +1296
Si (Fd-3m) 0.000, +1426
Si (P63/mmc) 0.014, +1440
TiSe2O6 (P21/c) -1.636, +1442
Ti2Se (Pnnm) -0.906, +1445
Ti2Se (Pnma) -0.900, +1451
Ti3O2 (R-3c) -2.191, +1506
Si (P63/mmc) 0.103, +1529
TiSi2 (Cmcm) -0.496, +1617
TiSeO5 (C2/c) -1.754, +1620
Ti5Si3O (P63/mcm) -1.236, +1622
TiSi2 (Fddd) -0.490, +1623
TiSeO5 (Pnma) -1.740, +1634
Ti3SiO (Cmcm) -1.524, +1656
Ti2O (P-3m1) -1.935, +1727
Ti2O (Pnnm) -1.930, +1732
Ti2O (Pbcn) -1.925, +1738
TiSi (Pnma) -0.708, +1749
Ti2O (P312) -1.894, +1768
Ti8Se3 (C2/m) -0.745, +1814
Ti5Si4 (P41212) -0.738, +1834
Ti5Si4 (Pnma) -0.735, +1837
Ti11Se4 (C2/m) -0.727, +1852
Ti6Si5 (Ibam) -0.696, +1855
Ti45Se16 (C2/m) -0.715, +1879
SeO2 (P42/mbc) -0.757, +1942
SeO2 (Pbam) -0.757, +1942
Ti3Si2 (P4/mbm) -0.717, +1946
SeO2 (Pmc21) -0.752, +1948
SeO2 (Pmc21) -0.751, +1949
Ti3Se (P42/n) -0.682, +1953
Ti3Se (Cmcm) -0.678, +1958
Ti5O2 (C2/c) -1.660, +1977
Ti5Si3 (P63/mcm) -0.730, +1985
Ti3O (P-31c) -1.492, +2126
Ti3O (P312) -1.488, +2130
Ti3O (R32) -1.476, +2142
Ti3O (R-3c) -1.473, +2145
Ti2Si (I4/mcm) -0.641, +2160
Se2O5 (P21/c) -0.585, +2302
Ti9Se2 (Pbam) -0.482, +2386
Ti4O (R-3) -1.191, +2402
Ti3Si (P42/n) -0.468, +2504
Ti3Si (I-4) -0.464, +2508
Ti3Si (Cmcm) -0.422, +2551
Ti5O (C2/c) -0.995, +2580
Ti6O (P-31c) -0.873, +2690
Ti6O (P-31m) -0.865, +2697
Ti5Si (R32) -0.252, +2892
Ti (P63/mmc) 0.000, +3488
Ti (P6/mmm) 0.010, +3498
Ti (Fm-3m) 0.069, +3557
O2 (C2/m) 0.000, +4010
O2 (C2/m) 0.000, +4011
O2 (P41212) 0.003, +4013

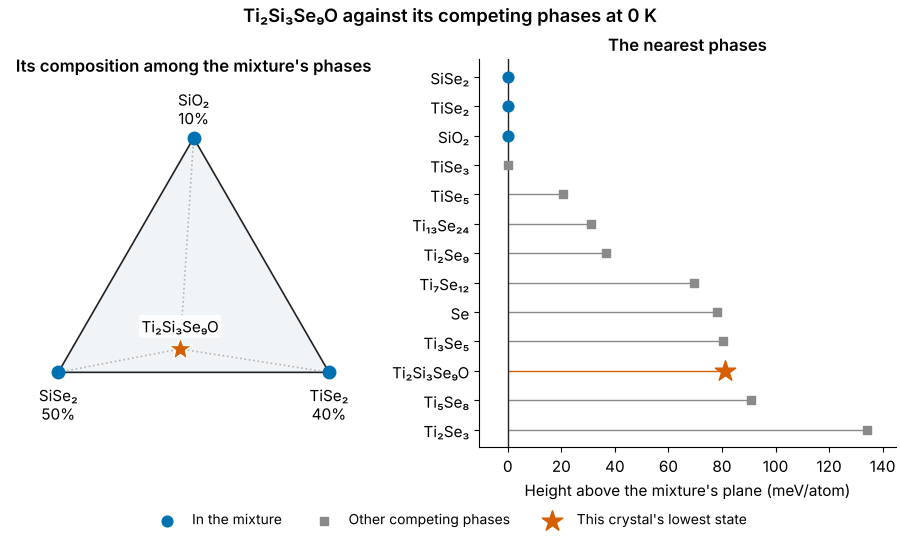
At 0 K the lowest state of Ti2Si3Se9O lies 81.3 meV/atom above the lowest mixture of the competing phases that were tried, which by shares of the atoms is 50% SiSe2, 40% TiSe2 and 10% SiO2. On the right, the lowest form of each nearby phase is set against a plane through the mixture's energies. With fewer phases than elements that plane isn't unique, so the other phases' heights depend on its choice.

## The polymorphs against temperature

A polymorph is one ordered structure, or one framework with all its orderings, and states of nearly the same structure count as one. Its free energy is its static energy, with the free energy of its own orderings if it has any, plus harmonic vibrations, which for a framework are interpolated between those of up to three orderings. The symmetry copies of a framework's lowest ordering don't count as entropy in it. Polymorphs don't mix: at each temperature the crystal takes the one of lowest free energy. The harmonic estimate flatters floppy frameworks, above all when hot, and knows nothing of melting. Orderings are worked out for only a few frameworks at most, so any other polymorph has no entropy of mixing, and its free energy is an upper bound.

The polymorphs in order of free energy at 300 K, with the space group (at a tolerance of its own, so it can differ from the other tables') and the volume in Å³/atom of the lowest state, and the energy in meV per atom above the products: static, and then the free energy at 100, 300, 600 and 900 K:
F1, Cm, 23.20: +81.3; +81.4, +82.0, +82.7, +84.7 (orderings of one framework)
S2, P1, 23.37: +85.0; +84.9, +85.4, +85.9, +88.1
F2, P1, 23.28: +85.4; +85.5, +86.0, +86.2, +87.4 (orderings of one framework)
S4, Cm, 23.42: +85.7; +85.7, +86.1, +86.6, +88.8
S13, P1, 23.59: +88.4; +88.1, +88.1, +87.9, +89.4
F2-5, P1, 23.43: +87.9; +88.0, +88.6, +89.1, +91.0 (vibrations borrowed from the most alike state)
S20, P1, 23.56: +88.8; +88.6, +88.7, +88.7, +90.3
S11, P1, 23.40: +88.2; +88.2, +88.7, +89.3, +91.5
S7, P1, 23.23: +87.0; +87.4, +88.8, +90.8, +94.4
F3, Cm, 23.49: +87.8; +88.0, +88.8, +90.0, +92.8 (orderings of one framework)
S17, Cm, 23.49: +88.6; +88.6, +89.1, +89.7, +92.0
S16, Cm, 23.52: +88.6; +88.6, +89.2, +89.9, +92.2
S22, Cm, 23.69: +89.1; +89.0, +89.2, +89.4, +91.2
S25, P1, 23.44: +90.0; +89.8, +89.8, +89.8, +91.4
S26, P1, 24.18: +90.1; +89.9, +89.9, +89.8, +91.3
S29, Pm, 23.21: +90.6; +90.2, +90.2, +89.9, +91.3
S107, P-1, 25.22: +95.5; +94.6, +93.6, +92.0, +92.0
S679, P1, 24.99: +114.2; +114.1, +114.3, +114.6, +116.5 (vibrations borrowed from the most alike state)

Would Ti2Si3Se9O split into other compounds? At each temperature in K, its lowest polymorph, that polymorph's free energy in meV per atom above the products', so that it splits where this is positive, and the reaction:
0 (static): S1, +81.3; 2 Ti2Si3Se9O → SiO2 + 4 TiSe2 + 5 SiSe2
100: F1, +81.4; 2 Ti2Si3Se9O → 5 SiSe2 + SiO2 + 4 TiSe2
200: F1, +81.7; 2 Ti2Si3Se9O → 5 SiSe2 + SiO2 + 4 TiSe2
300: F1, +82.0; 2 Ti2Si3Se9O → 5 SiSe2 + SiO2 + 4 TiSe2
450: F1, +82.4; 2 Ti2Si3Se9O → 5 SiSe2 + SiO2 + 4 TiSe2
600: F1, +82.7; 2 Ti2Si3Se9O → 5 SiSe2 + SiO2 + 4 TiSe2
750: F1, +83.4; 2 Ti2Si3Se9O → SiO2 + 4 TiSe2 + 5 SiSe2
900: F1, +84.7; 2 Ti2Si3Se9O → SiO2 + 4 TiSe2 + 5 SiSe2

In this potential, at 100, 200, 300, 450, 600, 750 and 900 K Ti2Si3Se9O is unstable, and would split into SiO2, SiSe2 and TiSe2. The products are the lowest mixture of the competing phases at each temperature, as ordered harmonic solids or ideal gases at 1 bar. There are no liquids, so a temperature at which a gas appears is rough. They form no solid solutions, which flatters a hot crystal. Nothing here says how fast it would split. Among the products at 0 K, SiSe2 came from a known structure with an element swapped.

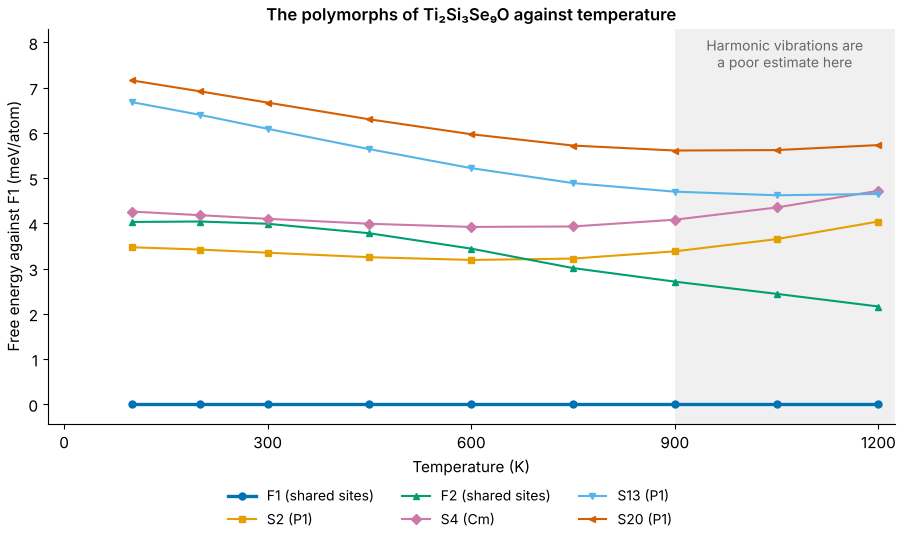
The free energies of the 6 polymorphs that come nearest to the lowest at some temperature up to 900 K, each with harmonic vibrations and any orderings of its own. The lowest is F1 from 100 to 900 K. The next is S2 at 300 K, 3.3 meV/atom higher, and F2 at 900 K, 2.7 meV/atom higher.

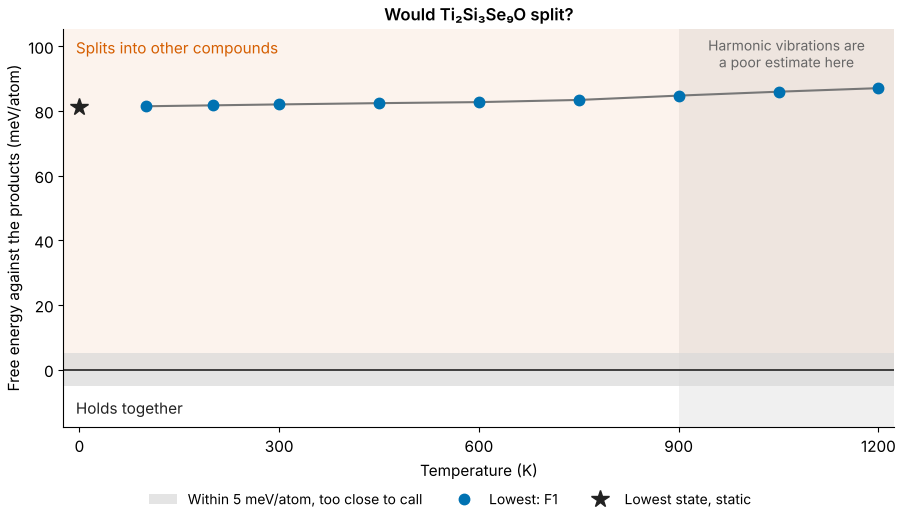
The free energy of the lowest polymorph against the lowest products at each temperature, in the learned potential with harmonic vibrations on both sides. It lies at +82.0 meV/atom at 300 K and +84.7 at 900 K. The products are SiO2, SiSe2 and TiSe2 at 300 K, and the same at 900 K. They form no solid solutions, and nothing is allowed to melt.
